# The melt: density, structure, diffusion, conductivity and viscosity: KRbV3AgO9, polymorph F1

The nominal charges in KRbV3AgO9 are K +1, Rb +1, V +5, Ag +1 and O -2.

Classical molecular dynamics of the melt in a learned interatomic potential, with diffusion from mean squared displacements and viscosity from the Green–Kubo relation. A melt has no memory of a polymorph, so this holds for the composition. The box holds 480 atoms for 82 ps, so the melt cannot part into two liquids or lose a gas as a real one might, and diffusion in so small a box is somewhat too slow. The nuclei are classical, and the potential has no explicit electrons.

A box of 480 atoms was melted at 1760 K and drawn out into a cube. Copies were run at 1.05, 1.2 and 1.35 times 1090 K, from which a slab of polymorph F1 showed signs of melting beside its melt in the runs on the crystal. The melting point may lie well below that. Each settled for 12 ps and was measured for 20 ps at zero pressure, and then ran for 50 ps at its mean volume with a weak thermostat. The time step was 2 fs.

A run is left out if it swelled to over 2.5 times the volume of the crystal at rest, as when something boils off, or if its volume drifted steadily by over 6% from the first three tenths of the measured stretch to the last three. So is any run hotter than one that swelled.

| T (K) | Volume over the crystal's | Drift (%) | Kept |
| --- | --- | --- | --- |
| 1140 | 1.30 ± 0.01 | 1.3 | yes |
| 1310 | 1.33 ± 0.02 | 1.5 | yes |
| 1470 | 1.36 ± 0.02 | 0.2 | yes |

## Density and heat capacity

The enthalpy is measured from the crystal at rest, whose volume is 15.93 Å³ per atom. Errors are from five blocks, and are doubled, since a melt's blocks are correlated. The density is 1.66054 × 35.283/V, where 35.283 is the mean atomic mass.

| T set (K) | T found (K) | Enthalpy (meV/atom) | V (Å³/atom) | Density (g/cm³) |
| --- | --- | --- | --- | --- |
| 1140 | 1133 | 385.8 ± 3.4 | 20.65 ± 0.16 | 2.837 ± 0.023 |
| 1310 | 1310 | 436.9 ± 3.6 | 21.13 ± 0.35 | 2.773 ± 0.047 |
| 1470 | 1460 | 481.7 ± 8.1 | 21.68 ± 0.24 | 2.702 ± 0.030 |

A melt that is still settling, or boiling, shows a drift. These are successive tenths of each measured stretch, as the enthalpy and V.

| Tenth | 1140 K | 1310 K | 1470 K |
| --- | --- | --- | --- |
| 1 | 382.0, 20.42 | 437.8, 20.70 | 485.0, 21.81 |
| 2 | 393.0, 20.59 | 441.4, 20.62 | 495.5, 22.14 |
| 3 | 391.6, 20.54 | 438.9, 21.00 | 476.9, 21.73 |
| 4 | 384.8, 20.35 | 431.5, 21.19 | 480.7, 21.35 |
| 5 | 387.0, 20.62 | 434.9, 21.76 | 468.2, 21.58 |
| 6 | 391.7, 20.71 | 438.4, 21.75 | 472.6, 21.32 |
| 7 | 385.5, 20.93 | 437.9, 21.04 | 476.1, 21.07 |
| 8 | 374.6, 20.86 | 445.3, 21.25 | 479.1, 21.86 |
| 9 | 384.3, 20.88 | 432.5, 21.06 | 493.7, 22.01 |
| 10 | 383.3, 20.62 | 430.0, 20.96 | 489.7, 21.95 |

A straight line's slope is Σ (T − T̄) y / Σ (T − T̄)², with the temperatures found, and its error is from the points' errors or their scatter, whichever is larger. With y = ln V the expansion is 7.94/53586 = 148 ± 42 × 10⁻⁶/K, and with y the enthalpy the heat capacity is 15719/53586 = 0.2933 meV/K per atom, or 3.40 ± 0.30 k.

## Structure

g(r) is the density of one element's atoms at a distance r from another's, over their mean density. It was gathered in steps of 0.05 Å, and is printed in steps of 0.1 Å from the first that isn't empty.

At 1140 K:

| r (Å) | O–O | O–K | O–V | O–Rb | O–Ag | K–K | K–V | K–Rb | K–Ag | V–V | V–Rb | V–Ag | Rb–Rb | Rb–Ag | Ag–Ag |
| --- | --- | --- | --- | --- | --- | --- | --- | --- | --- | --- | --- | --- | --- | --- | --- |
| 1.45 | 0 | 0 | 0.01 | 0 | 0 | 0 | 0 | 0 | 0 | 0 | 0 | 0 | 0 | 0 | 0 |
| 1.55 | 0 | 0 | 3.36 | 0 | 0 | 0 | 0 | 0 | 0 | 0 | 0 | 0 | 0 | 0 | 0 |
| 1.65 | 0 | 0 | 13.08 | 0 | 0 | 0 | 0 | 0 | 0 | 0 | 0 | 0 | 0 | 0 | 0 |
| 1.75 | 0 | 0 | 10.22 | 0 | 0 | 0 | 0 | 0 | 0 | 0 | 0 | 0 | 0 | 0 | 0 |
| 1.85 | 0 | 0 | 6.74 | 0 | 0.03 | 0 | 0 | 0 | 0 | 0 | 0 | 0 | 0 | 0 | 0 |
| 1.95 | 0 | 0 | 2.41 | 0 | 0.40 | 0 | 0 | 0 | 0 | 0 | 0 | 0 | 0 | 0 | 0 |
| 2.05 | 0 | 0 | 0.48 | 0 | 1.65 | 0 | 0 | 0 | 0 | 0 | 0 | 0 | 0 | 0 | 0 |
| 2.15 | 0 | 0.03 | 0.09 | 0 | 2.76 | 0 | 0 | 0 | 0 | 0 | 0 | 0 | 0 | 0 | 0 |
| 2.25 | 0.01 | 0.16 | 0.03 | 0.01 | 3.02 | 0 | 0 | 0 | 0 | 0 | 0 | 0 | 0 | 0 | 0 |
| 2.35 | 0.07 | 0.65 | 0.02 | 0.09 | 2.62 | 0 | 0 | 0 | 0 | 0 | 0 | 0 | 0 | 0 | 0 |
| 2.45 | 0.36 | 1.29 | 0.02 | 0.41 | 2.19 | 0 | 0 | 0 | 0 | 0 | 0 | 0.01 | 0 | 0 | 0.08 |
| 2.55 | 1.17 | 1.90 | 0.02 | 0.97 | 1.60 | 0 | 0 | 0 | 0 | 0 | 0 | 0.07 | 0 | 0 | 0.34 |
| 2.65 | 2.37 | 2.27 | 0.03 | 1.56 | 1.36 | 0 | 0 | 0 | 0.01 | 0.01 | 0 | 0.21 | 0 | 0 | 1.03 |
| 2.75 | 3.20 | 2.29 | 0.03 | 2.01 | 1.16 | 0.02 | 0 | 0.01 | 0.07 | 0.06 | 0 | 0.65 | 0 | 0 | 1.40 |
| 2.85 | 3.14 | 2.01 | 0.06 | 2.15 | 0.95 | 0.01 | 0.03 | 0 | 0.08 | 0.23 | 0 | 1.02 | 0 | 0.04 | 2.03 |
| 2.95 | 2.46 | 1.82 | 0.09 | 2.07 | 0.92 | 0.01 | 0.09 | 0.02 | 0.22 | 0.54 | 0.01 | 1.51 | 0.01 | 0.09 | 1.98 |
| 3.05 | 1.60 | 1.56 | 0.13 | 1.84 | 0.88 | 0.05 | 0.28 | 0.04 | 0.39 | 1.20 | 0.10 | 1.93 | 0.03 | 0.20 | 2.11 |
| 3.15 | 1.03 | 1.34 | 0.21 | 1.63 | 0.84 | 0.15 | 0.66 | 0.13 | 0.56 | 1.94 | 0.24 | 2.05 | 0.05 | 0.36 | 1.85 |
| 3.25 | 0.75 | 1.22 | 0.29 | 1.53 | 0.85 | 0.18 | 1.05 | 0.14 | 0.74 | 2.60 | 0.56 | 2.39 | 0.12 | 0.58 | 2.21 |
| 3.35 | 0.64 | 1.03 | 0.39 | 1.32 | 0.85 | 0.35 | 1.61 | 0.26 | 0.85 | 2.88 | 1.02 | 2.61 | 0.15 | 0.75 | 1.94 |
| 3.45 | 0.62 | 0.95 | 0.52 | 1.16 | 0.90 | 0.52 | 2.03 | 0.35 | 1.10 | 2.61 | 1.54 | 2.56 | 0.26 | 0.89 | 2.00 |
| 3.55 | 0.63 | 0.92 | 0.63 | 1.04 | 0.88 | 0.32 | 2.27 | 0.42 | 1.16 | 1.86 | 1.93 | 2.50 | 0.37 | 1.04 | 1.77 |
| 3.65 | 0.64 | 0.83 | 0.74 | 0.93 | 0.90 | 0.58 | 2.51 | 0.62 | 1.21 | 0.80 | 2.23 | 2.31 | 0.40 | 1.20 | 1.90 |
| 3.75 | 0.66 | 0.85 | 0.86 | 0.93 | 0.91 | 0.78 | 2.39 | 0.79 | 1.23 | 0.26 | 2.42 | 2.21 | 0.69 | 1.27 | 1.73 |
| 3.85 | 0.67 | 0.81 | 0.92 | 0.88 | 0.94 | 0.84 | 2.54 | 0.94 | 1.23 | 0.09 | 2.51 | 1.81 | 0.85 | 1.40 | 1.59 |
| 3.95 | 0.71 | 0.81 | 0.99 | 0.85 | 0.97 | 0.93 | 2.41 | 1.07 | 1.27 | 0.09 | 2.41 | 1.53 | 0.80 | 1.35 | 1.61 |
| 4.05 | 0.73 | 0.83 | 1.08 | 0.84 | 0.99 | 1.07 | 2.18 | 1.16 | 1.30 | 0.13 | 2.46 | 1.19 | 0.96 | 1.40 | 1.38 |
| 4.15 | 0.75 | 0.86 | 1.16 | 0.88 | 1.03 | 1.06 | 2.05 | 1.33 | 1.20 | 0.18 | 2.33 | 1.00 | 1.01 | 1.47 | 1.35 |
| 4.25 | 0.75 | 0.85 | 1.27 | 0.87 | 1.05 | 1.15 | 1.73 | 1.39 | 1.16 | 0.28 | 2.04 | 0.89 | 1.07 | 1.22 | 1.34 |
| 4.35 | 0.76 | 0.91 | 1.40 | 0.87 | 1.13 | 1.23 | 1.54 | 1.40 | 1.14 | 0.32 | 1.77 | 0.83 | 1.18 | 1.26 | 1.06 |
| 4.45 | 0.79 | 0.97 | 1.44 | 0.94 | 1.21 | 1.20 | 1.27 | 1.43 | 1.21 | 0.40 | 1.63 | 0.72 | 1.17 | 1.19 | 1.10 |
| 4.55 | 0.82 | 1.04 | 1.37 | 0.95 | 1.25 | 1.27 | 1.07 | 1.44 | 1.15 | 0.46 | 1.38 | 0.75 | 1.12 | 1.14 | 1.08 |
| 4.65 | 0.86 | 1.09 | 1.25 | 1.01 | 1.33 | 1.15 | 0.99 | 1.55 | 1.04 | 0.55 | 1.24 | 0.70 | 1.30 | 1.13 | 1.05 |
| 4.75 | 0.90 | 1.15 | 1.12 | 1.07 | 1.31 | 1.30 | 0.87 | 1.46 | 0.94 | 0.64 | 1.06 | 0.67 | 1.22 | 1.06 | 0.98 |
| 4.85 | 0.95 | 1.23 | 0.96 | 1.08 | 1.27 | 1.14 | 0.83 | 1.45 | 0.97 | 0.74 | 0.92 | 0.63 | 1.12 | 1.04 | 1.01 |
| 4.95 | 1.02 | 1.23 | 0.86 | 1.18 | 1.21 | 1.32 | 0.74 | 1.33 | 0.84 | 0.76 | 0.88 | 0.69 | 1.15 | 1.02 | 1.00 |
| 5.05 | 1.09 | 1.29 | 0.85 | 1.22 | 1.14 | 1.07 | 0.72 | 1.26 | 0.83 | 0.83 | 0.78 | 0.69 | 1.06 | 0.94 | 1.04 |
| 5.15 | 1.15 | 1.24 | 0.82 | 1.23 | 1.06 | 1.10 | 0.70 | 1.22 | 0.80 | 0.93 | 0.75 | 0.74 | 1.02 | 0.92 | 1.09 |
| 5.25 | 1.18 | 1.24 | 0.84 | 1.28 | 0.97 | 1.02 | 0.73 | 1.15 | 0.74 | 0.98 | 0.73 | 0.79 | 1.06 | 0.90 | 0.94 |
| 5.35 | 1.19 | 1.15 | 0.83 | 1.25 | 0.91 | 1.04 | 0.75 | 1.12 | 0.79 | 1.02 | 0.67 | 0.76 | 0.95 | 0.84 | 1.19 |
| 5.45 | 1.20 | 1.10 | 0.85 | 1.21 | 0.88 | 0.87 | 0.72 | 1.01 | 0.72 | 1.13 | 0.69 | 0.77 | 0.88 | 0.92 | 1.05 |
| 5.55 | 1.17 | 1.05 | 0.86 | 1.12 | 0.84 | 0.91 | 0.73 | 1.04 | 0.79 | 1.15 | 0.71 | 0.83 | 0.91 | 0.81 | 1.05 |
| 5.65 | 1.15 | 0.95 | 0.88 | 1.09 | 0.85 | 0.95 | 0.71 | 0.93 | 0.78 | 1.19 | 0.73 | 0.88 | 0.95 | 0.87 | 1.08 |
| 5.75 | 1.11 | 0.91 | 0.89 | 1.04 | 0.84 | 0.84 | 0.74 | 0.94 | 0.76 | 1.15 | 0.72 | 0.93 | 0.86 | 0.86 | 0.97 |
| 5.85 | 1.04 | 0.88 | 0.93 | 0.97 | 0.86 | 0.76 | 0.78 | 0.96 | 0.79 | 1.21 | 0.73 | 0.94 | 0.86 | 0.93 | 1.06 |
| 5.95 | 1.02 | 0.86 | 0.94 | 0.90 | 0.90 | 0.93 | 0.83 | 0.96 | 0.86 | 1.24 | 0.80 | 0.94 | 0.85 | 0.89 | 1.13 |

At 1310 K:

| r (Å) | O–O | O–K | O–V | O–Rb | O–Ag | K–K | K–V | K–Rb | K–Ag | V–V | V–Rb | V–Ag | Rb–Rb | Rb–Ag | Ag–Ag |
| --- | --- | --- | --- | --- | --- | --- | --- | --- | --- | --- | --- | --- | --- | --- | --- |
| 1.45 | 0 | 0 | 0.04 | 0 | 0 | 0 | 0 | 0 | 0 | 0 | 0 | 0 | 0 | 0 | 0 |
| 1.55 | 0 | 0 | 3.71 | 0 | 0 | 0 | 0 | 0 | 0 | 0 | 0 | 0 | 0 | 0 | 0 |
| 1.65 | 0 | 0 | 12.92 | 0 | 0 | 0 | 0 | 0 | 0 | 0 | 0 | 0 | 0 | 0 | 0 |
| 1.75 | 0 | 0 | 10.26 | 0 | 0 | 0 | 0 | 0 | 0 | 0 | 0 | 0 | 0 | 0 | 0 |
| 1.85 | 0 | 0 | 6.68 | 0 | 0.04 | 0 | 0 | 0 | 0 | 0 | 0 | 0 | 0 | 0 | 0 |
| 1.95 | 0 | 0 | 2.66 | 0 | 0.57 | 0 | 0 | 0 | 0 | 0 | 0 | 0 | 0 | 0 | 0 |
| 2.05 | 0 | 0 | 0.71 | 0 | 1.66 | 0 | 0 | 0 | 0 | 0 | 0 | 0 | 0 | 0 | 0 |
| 2.15 | 0 | 0.04 | 0.15 | 0 | 2.77 | 0 | 0 | 0 | 0 | 0 | 0 | 0 | 0 | 0 | 0 |
| 2.25 | 0.02 | 0.23 | 0.05 | 0.02 | 2.80 | 0 | 0 | 0 | 0 | 0 | 0 | 0 | 0 | 0 | 0 |
| 2.35 | 0.11 | 0.71 | 0.02 | 0.15 | 2.59 | 0 | 0 | 0 | 0 | 0 | 0 | 0 | 0 | 0 | 0.02 |
| 2.45 | 0.44 | 1.32 | 0.02 | 0.52 | 1.96 | 0 | 0 | 0 | 0 | 0 | 0 | 0.03 | 0 | 0 | 0.10 |
| 2.55 | 1.31 | 1.89 | 0.02 | 1.03 | 1.62 | 0 | 0 | 0 | 0.01 | 0 | 0 | 0.10 | 0 | 0 | 0.42 |
| 2.65 | 2.37 | 2.18 | 0.03 | 1.50 | 1.32 | 0 | 0 | 0 | 0.02 | 0.03 | 0 | 0.31 | 0 | 0 | 1.04 |
| 2.75 | 3.10 | 2.11 | 0.04 | 1.90 | 1.18 | 0.02 | 0.01 | 0.02 | 0.05 | 0.12 | 0 | 0.63 | 0 | 0.04 | 1.26 |
| 2.85 | 3.11 | 1.94 | 0.06 | 1.97 | 1.04 | 0.02 | 0.04 | 0.01 | 0.20 | 0.27 | 0.01 | 1.19 | 0 | 0.10 | 1.80 |
| 2.95 | 2.45 | 1.80 | 0.11 | 1.93 | 0.89 | 0.04 | 0.12 | 0.03 | 0.35 | 0.68 | 0.02 | 1.49 | 0.01 | 0.20 | 1.55 |
| 3.05 | 1.69 | 1.53 | 0.15 | 1.78 | 0.89 | 0.08 | 0.31 | 0.08 | 0.46 | 1.24 | 0.11 | 1.98 | 0.05 | 0.38 | 2.09 |
| 3.15 | 1.06 | 1.35 | 0.23 | 1.62 | 0.84 | 0.10 | 0.80 | 0.15 | 0.66 | 2.04 | 0.22 | 2.11 | 0.10 | 0.46 | 2.17 |
| 3.25 | 0.78 | 1.21 | 0.31 | 1.43 | 0.84 | 0.20 | 1.15 | 0.13 | 0.72 | 2.56 | 0.55 | 2.36 | 0.12 | 0.66 | 1.92 |
| 3.35 | 0.63 | 1.08 | 0.41 | 1.30 | 0.86 | 0.29 | 1.59 | 0.32 | 0.94 | 2.81 | 0.97 | 2.36 | 0.19 | 0.78 | 2.11 |
| 3.45 | 0.61 | 1.01 | 0.51 | 1.15 | 0.88 | 0.35 | 1.99 | 0.42 | 1.01 | 2.56 | 1.41 | 2.47 | 0.30 | 0.89 | 1.81 |
| 3.55 | 0.60 | 0.92 | 0.63 | 1.09 | 0.90 | 0.58 | 2.06 | 0.64 | 1.21 | 1.84 | 1.78 | 2.42 | 0.44 | 1.11 | 1.93 |
| 3.65 | 0.64 | 0.87 | 0.74 | 1.01 | 0.88 | 0.74 | 2.31 | 0.72 | 1.30 | 0.94 | 2.09 | 2.23 | 0.48 | 1.10 | 1.84 |
| 3.75 | 0.63 | 0.83 | 0.82 | 0.96 | 0.90 | 0.62 | 2.34 | 0.68 | 1.42 | 0.32 | 2.28 | 2.01 | 0.64 | 1.13 | 1.48 |
| 3.85 | 0.67 | 0.88 | 0.93 | 0.88 | 0.88 | 0.94 | 2.42 | 0.90 | 1.27 | 0.13 | 2.45 | 1.73 | 0.85 | 1.41 | 1.36 |
| 3.95 | 0.67 | 0.81 | 0.98 | 0.86 | 0.99 | 0.80 | 2.39 | 1.18 | 1.37 | 0.12 | 2.43 | 1.52 | 0.82 | 1.38 | 1.48 |
| 4.05 | 0.72 | 0.89 | 1.05 | 0.88 | 0.98 | 1.12 | 2.26 | 1.18 | 1.42 | 0.14 | 2.42 | 1.16 | 0.88 | 1.25 | 1.36 |
| 4.15 | 0.73 | 0.90 | 1.14 | 0.88 | 1.01 | 1.10 | 2.02 | 1.05 | 1.34 | 0.19 | 2.25 | 1.03 | 0.98 | 1.27 | 1.32 |
| 4.25 | 0.74 | 0.90 | 1.26 | 0.87 | 1.05 | 1.10 | 1.82 | 1.28 | 1.27 | 0.24 | 2.10 | 0.84 | 0.99 | 1.25 | 1.26 |
| 4.35 | 0.77 | 0.95 | 1.36 | 0.94 | 1.15 | 1.30 | 1.55 | 1.24 | 1.31 | 0.30 | 1.86 | 0.75 | 1.15 | 1.31 | 1.23 |
| 4.45 | 0.78 | 0.99 | 1.38 | 0.94 | 1.23 | 1.19 | 1.30 | 1.24 | 1.05 | 0.38 | 1.60 | 0.73 | 1.07 | 1.17 | 1.20 |
| 4.55 | 0.82 | 1.03 | 1.33 | 0.94 | 1.26 | 1.30 | 1.17 | 1.41 | 1.01 | 0.46 | 1.31 | 0.73 | 1.16 | 1.07 | 1.09 |
| 4.65 | 0.84 | 1.07 | 1.24 | 0.99 | 1.27 | 1.15 | 1.05 | 1.35 | 0.98 | 0.51 | 1.25 | 0.71 | 1.39 | 1.09 | 1.01 |
| 4.75 | 0.90 | 1.14 | 1.08 | 1.07 | 1.33 | 1.24 | 0.91 | 1.27 | 1.04 | 0.64 | 1.14 | 0.66 | 1.23 | 1.03 | 0.84 |
| 4.85 | 0.98 | 1.22 | 0.96 | 1.13 | 1.29 | 1.18 | 0.85 | 1.35 | 0.98 | 0.66 | 0.97 | 0.69 | 1.14 | 1.01 | 1.08 |
| 4.95 | 1.02 | 1.25 | 0.87 | 1.15 | 1.19 | 1.08 | 0.86 | 1.32 | 0.92 | 0.74 | 0.92 | 0.72 | 1.23 | 1.01 | 1.01 |
| 5.05 | 1.07 | 1.24 | 0.82 | 1.22 | 1.09 | 1.12 | 0.75 | 1.19 | 0.87 | 0.77 | 0.88 | 0.70 | 1.03 | 0.98 | 1.03 |
| 5.15 | 1.12 | 1.25 | 0.80 | 1.25 | 1.04 | 1.03 | 0.74 | 1.13 | 0.87 | 0.88 | 0.76 | 0.77 | 1.10 | 0.90 | 1.01 |
| 5.25 | 1.16 | 1.26 | 0.81 | 1.25 | 0.97 | 1.08 | 0.75 | 1.05 | 0.79 | 0.92 | 0.78 | 0.79 | 1.08 | 0.91 | 1.10 |
| 5.35 | 1.19 | 1.18 | 0.83 | 1.25 | 0.92 | 0.95 | 0.72 | 1.02 | 0.82 | 1.00 | 0.73 | 0.79 | 0.98 | 0.90 | 1.03 |
| 5.45 | 1.18 | 1.11 | 0.83 | 1.21 | 0.88 | 0.98 | 0.75 | 1.13 | 0.89 | 1.04 | 0.74 | 0.80 | 1.09 | 0.89 | 0.98 |
| 5.55 | 1.16 | 1.08 | 0.86 | 1.14 | 0.85 | 0.95 | 0.72 | 0.96 | 0.79 | 1.07 | 0.76 | 0.85 | 0.87 | 0.92 | 1.04 |
| 5.65 | 1.13 | 0.98 | 0.87 | 1.08 | 0.87 | 0.97 | 0.76 | 0.89 | 0.82 | 1.12 | 0.73 | 0.93 | 0.94 | 0.92 | 1.04 |
| 5.75 | 1.08 | 0.94 | 0.89 | 1.02 | 0.85 | 0.94 | 0.80 | 0.93 | 0.89 | 1.18 | 0.77 | 0.92 | 0.98 | 0.89 | 0.96 |
| 5.85 | 1.05 | 0.91 | 0.93 | 0.98 | 0.86 | 0.89 | 0.85 | 0.85 | 0.85 | 1.19 | 0.80 | 0.97 | 0.84 | 0.89 | 1.06 |
| 5.95 | 1.02 | 0.87 | 0.93 | 0.95 | 0.87 | 0.86 | 0.85 | 0.94 | 0.93 | 1.19 | 0.81 | 1.02 | 0.96 | 0.88 | 1.17 |

At 1470 K:

| r (Å) | O–O | O–K | O–V | O–Rb | O–Ag | K–K | K–V | K–Rb | K–Ag | V–V | V–Rb | V–Ag | Rb–Rb | Rb–Ag | Ag–Ag |
| --- | --- | --- | --- | --- | --- | --- | --- | --- | --- | --- | --- | --- | --- | --- | --- |
| 1.45 | 0 | 0 | 0.08 | 0 | 0 | 0 | 0 | 0 | 0 | 0 | 0 | 0 | 0 | 0 | 0 |
| 1.55 | 0 | 0 | 3.91 | 0 | 0 | 0 | 0 | 0 | 0 | 0 | 0 | 0 | 0 | 0 | 0 |
| 1.65 | 0 | 0 | 12.73 | 0 | 0 | 0 | 0 | 0 | 0 | 0 | 0 | 0 | 0 | 0 | 0 |
| 1.75 | 0 | 0 | 10.72 | 0 | 0 | 0 | 0 | 0 | 0 | 0 | 0 | 0 | 0 | 0 | 0 |
| 1.85 | 0 | 0 | 6.67 | 0 | 0.10 | 0 | 0 | 0 | 0 | 0 | 0 | 0 | 0 | 0 | 0 |
| 1.95 | 0 | 0 | 2.82 | 0 | 0.61 | 0 | 0 | 0 | 0 | 0 | 0 | 0 | 0 | 0 | 0 |
| 2.05 | 0 | 0 | 0.84 | 0 | 1.78 | 0 | 0 | 0 | 0 | 0 | 0 | 0 | 0 | 0 | 0 |
| 2.15 | 0 | 0.05 | 0.22 | 0 | 2.69 | 0 | 0 | 0 | 0 | 0 | 0 | 0 | 0 | 0 | 0 |
| 2.25 | 0.04 | 0.30 | 0.07 | 0.04 | 2.83 | 0 | 0 | 0 | 0 | 0 | 0 | 0 | 0 | 0 | 0 |
| 2.35 | 0.15 | 0.79 | 0.04 | 0.19 | 2.45 | 0 | 0 | 0 | 0 | 0 | 0 | 0 | 0 | 0 | 0.02 |
| 2.45 | 0.57 | 1.40 | 0.03 | 0.60 | 2.00 | 0 | 0 | 0 | 0 | 0 | 0 | 0.04 | 0 | 0 | 0.17 |
| 2.55 | 1.40 | 1.88 | 0.03 | 1.12 | 1.62 | 0 | 0 | 0 | 0 | 0 | 0 | 0.14 | 0 | 0 | 0.61 |
| 2.65 | 2.44 | 2.06 | 0.03 | 1.58 | 1.35 | 0 | 0 | 0 | 0.06 | 0.05 | 0 | 0.38 | 0 | 0.02 | 0.99 |
| 2.75 | 3.09 | 2.07 | 0.06 | 1.79 | 1.11 | 0 | 0.01 | 0 | 0.15 | 0.16 | 0 | 0.75 | 0 | 0.06 | 1.54 |
| 2.85 | 3.02 | 1.90 | 0.09 | 1.87 | 1.05 | 0.03 | 0.05 | 0.01 | 0.20 | 0.34 | 0.01 | 1.18 | 0 | 0.13 | 1.52 |
| 2.95 | 2.45 | 1.68 | 0.12 | 1.84 | 0.95 | 0.06 | 0.17 | 0.03 | 0.31 | 0.71 | 0.04 | 1.64 | 0 | 0.26 | 1.67 |
| 3.05 | 1.71 | 1.49 | 0.17 | 1.71 | 0.89 | 0.08 | 0.44 | 0.06 | 0.50 | 1.33 | 0.14 | 1.95 | 0.06 | 0.33 | 1.54 |
| 3.15 | 1.13 | 1.40 | 0.23 | 1.60 | 0.89 | 0.20 | 0.84 | 0.16 | 0.68 | 1.92 | 0.34 | 2.25 | 0.16 | 0.46 | 1.83 |
| 3.25 | 0.79 | 1.21 | 0.31 | 1.41 | 0.87 | 0.24 | 1.32 | 0.15 | 0.87 | 2.44 | 0.68 | 2.39 | 0.09 | 0.55 | 1.56 |
| 3.35 | 0.66 | 1.07 | 0.42 | 1.22 | 0.85 | 0.37 | 1.67 | 0.32 | 0.97 | 2.76 | 1.03 | 2.36 | 0.20 | 0.75 | 1.83 |
| 3.45 | 0.60 | 1.02 | 0.53 | 1.20 | 0.84 | 0.39 | 2.03 | 0.38 | 1.18 | 2.69 | 1.56 | 2.37 | 0.36 | 0.91 | 1.72 |
| 3.55 | 0.60 | 0.97 | 0.61 | 1.10 | 0.88 | 0.48 | 2.14 | 0.37 | 1.20 | 1.95 | 1.80 | 2.41 | 0.36 | 0.94 | 1.46 |
| 3.65 | 0.61 | 0.89 | 0.74 | 0.99 | 0.91 | 0.86 | 2.37 | 0.53 | 1.34 | 1.01 | 2.14 | 2.17 | 0.60 | 1.01 | 1.46 |
| 3.75 | 0.63 | 0.86 | 0.85 | 0.94 | 0.94 | 0.86 | 2.29 | 0.72 | 1.38 | 0.41 | 2.24 | 2.05 | 0.62 | 0.96 | 1.35 |
| 3.85 | 0.64 | 0.85 | 0.93 | 0.89 | 0.94 | 0.91 | 2.25 | 0.86 | 1.27 | 0.17 | 2.28 | 1.75 | 0.80 | 1.20 | 1.14 |
| 3.95 | 0.69 | 0.89 | 0.98 | 0.88 | 0.97 | 1.02 | 2.11 | 0.93 | 1.35 | 0.12 | 2.34 | 1.47 | 0.90 | 1.13 | 1.05 |
| 4.05 | 0.71 | 0.88 | 1.07 | 0.86 | 1.02 | 1.13 | 2.16 | 1.08 | 1.31 | 0.16 | 2.16 | 1.22 | 0.99 | 1.19 | 1.12 |
| 4.15 | 0.72 | 0.88 | 1.14 | 0.85 | 1.03 | 1.16 | 1.86 | 1.16 | 1.32 | 0.20 | 2.14 | 1.05 | 1.05 | 1.23 | 1.09 |
| 4.25 | 0.73 | 0.91 | 1.24 | 0.92 | 1.08 | 1.14 | 1.73 | 1.19 | 1.39 | 0.25 | 1.92 | 0.86 | 1.05 | 1.08 | 1.10 |
| 4.35 | 0.76 | 0.95 | 1.35 | 0.93 | 1.15 | 1.48 | 1.52 | 1.21 | 1.34 | 0.31 | 1.75 | 0.80 | 1.08 | 1.18 | 1.03 |
| 4.45 | 0.80 | 0.98 | 1.36 | 0.93 | 1.25 | 1.19 | 1.29 | 1.25 | 1.25 | 0.36 | 1.63 | 0.77 | 1.24 | 1.15 | 1.02 |
| 4.55 | 0.82 | 1.02 | 1.35 | 0.93 | 1.28 | 1.25 | 1.09 | 1.23 | 1.23 | 0.43 | 1.38 | 0.76 | 1.16 | 1.02 | 0.88 |
| 4.65 | 0.87 | 1.08 | 1.24 | 1.01 | 1.30 | 1.17 | 1.03 | 1.28 | 1.22 | 0.52 | 1.21 | 0.76 | 1.39 | 1.01 | 0.96 |
| 4.75 | 0.92 | 1.18 | 1.08 | 1.07 | 1.31 | 1.07 | 0.93 | 1.38 | 1.18 | 0.57 | 1.10 | 0.76 | 1.32 | 1.08 | 0.81 |
| 4.85 | 0.96 | 1.20 | 0.96 | 1.10 | 1.21 | 1.21 | 0.87 | 1.19 | 1.03 | 0.63 | 0.99 | 0.71 | 1.30 | 0.97 | 0.81 |
| 4.95 | 1.03 | 1.24 | 0.86 | 1.18 | 1.20 | 1.20 | 0.84 | 1.14 | 1.04 | 0.71 | 0.92 | 0.77 | 1.30 | 1.02 | 0.88 |
| 5.05 | 1.07 | 1.23 | 0.82 | 1.22 | 1.12 | 1.15 | 0.76 | 1.21 | 1.06 | 0.77 | 0.85 | 0.73 | 1.11 | 0.92 | 0.82 |
| 5.15 | 1.13 | 1.29 | 0.80 | 1.23 | 1.00 | 1.24 | 0.77 | 1.13 | 0.92 | 0.86 | 0.81 | 0.76 | 1.12 | 0.91 | 0.87 |
| 5.25 | 1.16 | 1.21 | 0.83 | 1.20 | 0.97 | 1.00 | 0.75 | 1.03 | 0.96 | 0.94 | 0.81 | 0.82 | 1.16 | 0.88 | 1.01 |
| 5.35 | 1.17 | 1.14 | 0.81 | 1.22 | 0.94 | 0.99 | 0.72 | 1.04 | 0.98 | 0.98 | 0.74 | 0.78 | 1.25 | 0.90 | 0.93 |
| 5.45 | 1.18 | 1.10 | 0.84 | 1.20 | 0.87 | 0.87 | 0.73 | 1.04 | 0.95 | 1.03 | 0.74 | 0.84 | 1.16 | 0.92 | 0.89 |
| 5.55 | 1.14 | 1.05 | 0.85 | 1.14 | 0.86 | 0.92 | 0.74 | 0.98 | 1.00 | 1.10 | 0.77 | 0.87 | 1.06 | 0.86 | 0.86 |
| 5.65 | 1.12 | 0.97 | 0.87 | 1.08 | 0.86 | 0.98 | 0.80 | 0.96 | 0.95 | 1.18 | 0.77 | 0.88 | 0.79 | 0.89 | 0.91 |
| 5.75 | 1.08 | 0.95 | 0.89 | 1.02 | 0.83 | 0.81 | 0.77 | 0.92 | 0.94 | 1.16 | 0.80 | 0.94 | 0.90 | 0.89 | 0.92 |
| 5.85 | 1.03 | 0.92 | 0.92 | 0.96 | 0.86 | 0.86 | 0.82 | 0.98 | 0.96 | 1.21 | 0.79 | 0.99 | 0.82 | 0.92 | 1.02 |
| 5.95 | 1.01 | 0.91 | 0.94 | 0.95 | 0.86 | 0.97 | 0.87 | 0.90 | 0.96 | 1.21 | 0.81 | 0.99 | 0.94 | 0.86 | 0.96 |

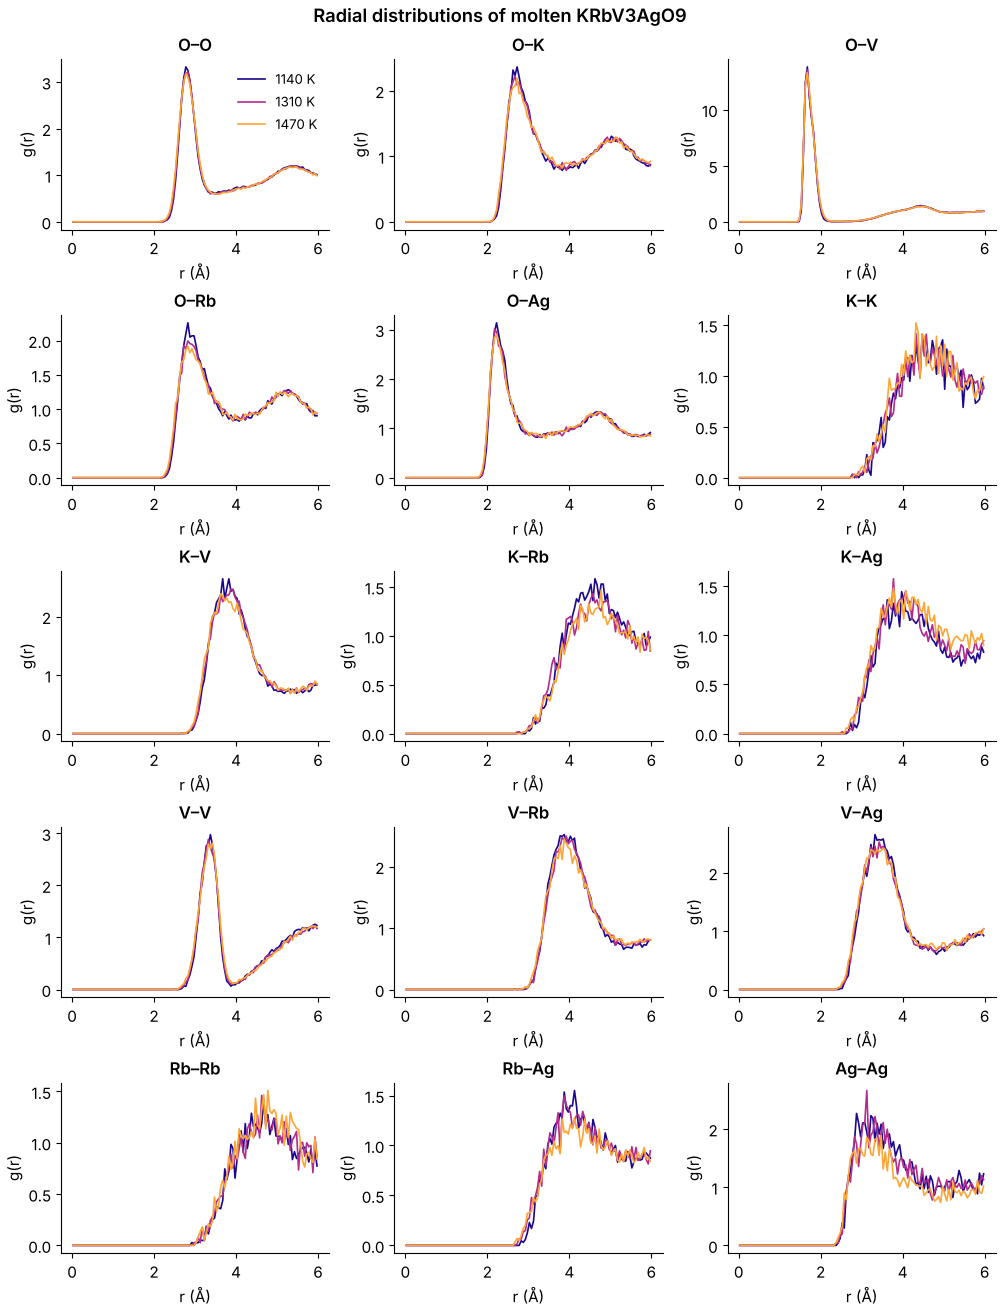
The radial distribution of each pair of elements in molten KRbV3AgO9, at 1140, 1310 and 1470 K.

The number of neighbours is the integral of 4πr²ρ g(r) out to the minimum after the first peak, on the finer steps. A peak under 0.8 doesn't count, and a pair is left out unless g(r), smoothed, then falls to under 1 and under 0.6 of the peak within the range gathered.

| T (K) | Pair | Peak (Å) | Height | Minimum (Å) | Of the second round the first | Of the first round the second |
| --- | --- | --- | --- | --- | --- | --- |
| 1140 | O–O | 2.78 | 3.3 | 3.50 | 5.32 | 5.32 |
| 1310 | O–O | 2.83 | 3.2 | 3.50 | 5.26 | 5.26 |
| 1470 | O–O | 2.78 | 3.2 | 3.55 | 5.35 | 5.35 |
| 1140 | O–K | 2.73 | 2.4 | 3.95 | 0.84 | 7.53 |
| 1310 | O–K | 2.68 | 2.2 | 3.95 | 0.82 | 7.37 |
| 1470 | O–K | 2.73 | 2.2 | 3.80 | 0.73 | 6.53 |
| 1140 | O–V | 1.68 | 13.8 | 2.40 | 1.34 | 4.01 |
| 1310 | O–V | 1.68 | 13.6 | 2.45 | 1.34 | 4.02 |
| 1470 | O–V | 1.68 | 13.3 | 2.50 | 1.34 | 4.03 |
| 1140 | O–Rb | 2.83 | 2.3 | 4.05 | 0.90 | 8.07 |
| 1310 | O–Rb | 2.83 | 2.0 | 3.95 | 0.81 | 7.30 |
| 1470 | O–Rb | 2.83 | 1.9 | 4.15 | 0.89 | 8.04 |
| 1140 | O–Ag | 2.23 | 3.1 | 3.25 | 0.52 | 4.72 |
| 1310 | O–Ag | 2.18 | 3.0 | 3.25 | 0.51 | 4.58 |
| 1470 | O–Ag | 2.23 | 2.9 | 3.40 | 0.55 | 4.99 |
| 1140 | K–V | 3.83 | 2.6 | 5.20 | 6.44 | 2.15 |
| 1310 | K–V | 3.88 | 2.5 | 5.35 | 6.74 | 2.25 |
| 1470 | K–V | 3.62 | 2.4 | 5.45 | 6.72 | 2.24 |
| 1140 | K–Ag | 3.98 | 1.4 | 5.45 | 1.80 | 1.80 |
| 1310 | K–Ag | 4.08 | 1.5 | 5.30 | 1.71 | 1.71 |
| 1140 | V–V | 3.38 | 3.0 | 3.95 | 2.05 | 2.05 |
| 1310 | V–V | 3.33 | 2.9 | 3.95 | 2.06 | 2.06 |
| 1470 | V–V | 3.43 | 2.8 | 4.00 | 2.08 | 2.08 |
| 1140 | V–Rb | 3.88 | 2.5 | 5.45 | 2.42 | 7.26 |
| 1310 | V–Rb | 3.93 | 2.5 | 5.40 | 2.33 | 6.98 |
| 1470 | V–Rb | 3.88 | 2.4 | 5.45 | 2.29 | 6.86 |
| 1140 | V–Ag | 3.33 | 2.7 | 4.85 | 1.75 | 5.25 |
| 1310 | V–Ag | 3.43 | 2.5 | 4.80 | 1.64 | 4.92 |
| 1470 | V–Ag | 3.53 | 2.4 | 4.85 | 1.67 | 5.01 |
| 1140 | Rb–Ag | 4.12 | 1.6 | 5.60 | 2.07 | 2.07 |
| 1140 | Ag–Ag | 2.88 | 2.3 | 4.85 | 1.92 | 1.92 |
| 1310 | Ag–Ag | 3.12 | 2.7 | 4.75 | 1.73 | 1.73 |
| 1470 | Ag–Ag | 3.48 | 1.9 | 4.85 | 1.52 | 1.52 |

## Diffusion

The mean squared displacement of O, in Å²:

| Time (ps) | 1140 K | 1310 K | 1470 K |
| --- | --- | --- | --- |
| 0.1 | 0.43 | 0.50 | 0.57 |
| 0.2 | 0.91 | 1.06 | 1.21 |
| 0.3 | 1.30 | 1.54 | 1.75 |
| 0.4 | 1.61 | 1.94 | 2.21 |
| 0.7 | 2.30 | 2.82 | 3.26 |
| 1.2 | 3.06 | 3.84 | 4.54 |
| 1.9 | 3.85 | 4.87 | 5.92 |
| 3.1 | 4.90 | 6.29 | 7.77 |
| 5.0 | 6.39 | 8.14 | 10.37 |
| 7.5 | 7.96 | 10.33 | 13.34 |
| 10.0 | 9.31 | 12.31 | 15.69 |
| 12.5 | 10.50 | 13.92 | 17.98 |
| 15.0 | 11.69 | 15.20 | 20.28 |
| 17.5 | 12.86 | 16.26 | 22.62 |
| 20.0 | 14.10 | 17.40 | 25.15 |

The mean squared displacement of K, in Å²:

| Time (ps) | 1140 K | 1310 K | 1470 K |
| --- | --- | --- | --- |
| 0.1 | 0.52 | 0.61 | 0.68 |
| 0.2 | 1.19 | 1.40 | 1.62 |
| 0.3 | 1.63 | 1.96 | 2.29 |
| 0.4 | 1.97 | 2.40 | 2.84 |
| 0.7 | 2.82 | 3.58 | 4.30 |
| 1.2 | 4.03 | 5.23 | 6.52 |
| 1.9 | 5.50 | 7.29 | 9.37 |
| 3.1 | 7.96 | 10.96 | 13.89 |
| 5.0 | 11.37 | 16.58 | 21.27 |
| 7.5 | 16.08 | 23.96 | 30.21 |
| 10.0 | 20.68 | 31.04 | 38.18 |
| 12.5 | 25.83 | 37.77 | 46.51 |
| 15.0 | 31.44 | 45.12 | 55.45 |
| 17.5 | 36.45 | 51.45 | 65.58 |
| 20.0 | 40.99 | 57.01 | 75.54 |

The mean squared displacement of V, in Å²:

| Time (ps) | 1140 K | 1310 K | 1470 K |
| --- | --- | --- | --- |
| 0.1 | 0.17 | 0.20 | 0.23 |
| 0.2 | 0.40 | 0.47 | 0.53 |
| 0.3 | 0.61 | 0.73 | 0.84 |
| 0.4 | 0.79 | 0.96 | 1.11 |
| 0.7 | 1.19 | 1.49 | 1.75 |
| 1.2 | 1.62 | 2.09 | 2.54 |
| 1.9 | 2.06 | 2.71 | 3.42 |
| 3.1 | 2.66 | 3.59 | 4.63 |
| 5.0 | 3.56 | 4.81 | 6.45 |
| 7.5 | 4.57 | 6.35 | 8.74 |
| 10.0 | 5.39 | 7.74 | 10.60 |
| 12.5 | 6.27 | 8.96 | 12.47 |
| 15.0 | 7.09 | 9.96 | 14.32 |
| 17.5 | 7.98 | 10.85 | 16.38 |
| 20.0 | 8.88 | 11.72 | 18.54 |

The mean squared displacement of Rb, in Å²:

| Time (ps) | 1140 K | 1310 K | 1470 K |
| --- | --- | --- | --- |
| 0.1 | 0.29 | 0.33 | 0.37 |
| 0.2 | 0.83 | 0.97 | 1.10 |
| 0.3 | 1.31 | 1.56 | 1.82 |
| 0.4 | 1.69 | 2.06 | 2.43 |
| 0.7 | 2.52 | 3.21 | 3.92 |
| 1.2 | 3.58 | 4.64 | 5.98 |
| 1.9 | 4.87 | 6.34 | 8.59 |
| 3.1 | 6.86 | 9.24 | 12.67 |
| 5.0 | 9.97 | 13.96 | 19.27 |
| 7.5 | 13.97 | 20.03 | 27.68 |
| 10.0 | 17.99 | 26.35 | 35.91 |
| 12.5 | 22.06 | 33.35 | 43.97 |
| 15.0 | 26.48 | 39.32 | 51.78 |
| 17.5 | 30.77 | 45.50 | 59.67 |
| 20.0 | 34.97 | 52.26 | 68.09 |

The mean squared displacement of Ag, in Å²:

| Time (ps) | 1140 K | 1310 K | 1470 K |
| --- | --- | --- | --- |
| 0.1 | 0.23 | 0.26 | 0.29 |
| 0.2 | 0.71 | 0.82 | 0.90 |
| 0.3 | 1.23 | 1.46 | 1.59 |
| 0.4 | 1.72 | 2.06 | 2.26 |
| 0.7 | 2.85 | 3.56 | 3.93 |
| 1.2 | 4.20 | 5.49 | 6.05 |
| 1.9 | 5.73 | 7.70 | 8.76 |
| 3.1 | 8.19 | 11.38 | 13.24 |
| 5.0 | 12.23 | 17.38 | 20.14 |
| 7.5 | 17.69 | 24.99 | 28.27 |
| 10.0 | 23.54 | 32.66 | 35.78 |
| 12.5 | 28.54 | 39.98 | 43.88 |
| 15.0 | 34.12 | 46.40 | 52.34 |
| 17.5 | 39.01 | 53.27 | 59.68 |
| 20.0 | 45.06 | 60.61 | 66.11 |

D is a sixth of the slope between a tenth and four tenths of the run, with an error from resampling the atoms. The table has it in 10⁻⁵ cm²/s, which is a tenth of an Å²/ps.

| Element | 1140 K | 1310 K | 1470 K |
| --- | --- | --- | --- |
| O | 0.84 ± 0.04 | 1.01 ± 0.05 | 1.61 ± 0.06 |
| K | 3.34 ± 0.37 | 4.53 ± 0.51 | 5.97 ± 0.80 |
| V | 0.58 ± 0.04 | 0.76 ± 0.05 | 1.32 ± 0.08 |
| Rb | 2.79 ± 0.40 | 4.26 ± 0.34 | 5.39 ± 0.68 |
| Ag | 3.61 ± 0.41 | 4.76 ± 0.48 | 5.17 ± 0.60 |

## Ionic conductivity

If the ions moved independently with their nominal charges, σ would be Σ N q² D / (V kT), which is 16.02 S/cm when q is in e, D in Å²/ps, V in Å³ and kT in eV. At 1140 K that is 16.02 × (288 × 2² × 0.0841 + 32 × 1² × 0.3342 + 96 × 5² × 0.0583 + 32 × 1² × 0.2788 + 32 × 1² × 0.3612)/(9913 × 0.0982) = 4.41 S/cm. Ions that are bound in a complex move together and carry less. So the second value uses the growth of the squared total dipole, Σ q r, between 1 and 3 ps, in the place of 6 t Σ N q² D. Its error is from five blocks.

| T (K) | Independent (S/cm) | Dipole's growth over 6 t V (e²/Å ps) | Together (S/cm) |
| --- | --- | --- | --- |
| 1140 | 4.41 ± 0.18 | 5.76e-3 ± 1.55e-3 | 0.94 ± 0.25 |
| 1310 | 4.80 ± 0.20 | 1.14e-2 ± 1.57e-3 | 1.62 ± 0.22 |
| 1470 | 6.73 ± 0.26 | 1.09e-2 ± 2.68e-3 | 1.37 ± 0.34 |

## Viscosity

The viscosity is V/kT times the integral of a shear stress's correlation with itself. Five independent shear stresses were followed, each in two halves of the run, and the error is the standard error of those ten. The table has the integral in mPa s against its upper limit.

| Limit (ps) | 1140 K | 1310 K | 1470 K |
| --- | --- | --- | --- |
| 0.2 | 1.16 ± 0.09 | 1.09 ± 0.07 | 1.04 ± 0.04 |
| 0.4 | 1.57 ± 0.18 | 1.46 ± 0.12 | 1.38 ± 0.07 |
| 0.6 | 1.92 ± 0.26 | 1.73 ± 0.18 | 1.68 ± 0.11 |
| 0.8 | 2.19 ± 0.32 | 2.02 ± 0.23 | 1.88 ± 0.15 |
| 1.0 | 2.43 ± 0.37 | 2.23 ± 0.26 | 1.98 ± 0.17 |
| 1.2 | 2.61 ± 0.42 | 2.41 ± 0.27 | 2.12 ± 0.22 |
| 1.4 | 2.87 ± 0.47 | 2.51 ± 0.29 | 2.24 ± 0.26 |
| 1.6 | 3.03 ± 0.51 | 2.57 ± 0.33 | 2.40 ± 0.30 |
| 1.8 | 3.15 ± 0.53 | 2.69 ± 0.36 | 2.51 ± 0.32 |
| 2.0 | 3.28 ± 0.57 | 2.73 ± 0.39 | 2.61 ± 0.33 |
| 2.2 | 3.45 ± 0.62 | 2.77 ± 0.43 | 2.76 ± 0.35 |
| 2.4 | 3.65 ± 0.66 | 2.84 ± 0.45 | 2.84 ± 0.36 |
| 2.6 | 3.80 ± 0.68 | 2.84 ± 0.45 | 2.92 ± 0.38 |
| 2.8 | 3.95 ± 0.70 | 2.88 ± 0.50 | 2.93 ± 0.41 |
| 3.0 | 4.09 ± 0.71 | 2.92 ± 0.53 | 2.97 ± 0.44 |
| 3.2 | 4.22 ± 0.71 | 3.00 ± 0.55 | 3.02 ± 0.46 |
| 3.4 | 4.28 ± 0.70 | 3.00 ± 0.57 | 3.10 ± 0.48 |
| 3.6 | 4.34 ± 0.72 | 2.98 ± 0.61 | 3.15 ± 0.51 |
| 3.8 | 4.43 ± 0.75 | 2.97 ± 0.66 | 3.14 ± 0.55 |
| 4.0 | 4.46 ± 0.77 | 2.96 ± 0.68 | 3.15 ± 0.57 |

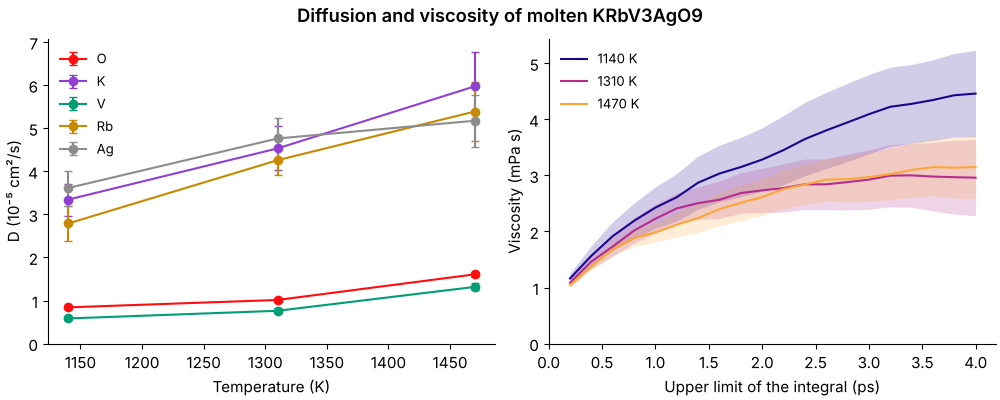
Each element's diffusion coefficient in molten KRbV3AgO9 against temperature (left), and the Green–Kubo integral of its shear stress with its standard error (right). Its noise grows with the limit, so a viscosity is read from the first stretch that rises by under 15%, if there is one, and leaves out any later drift.

Noise grows with the limit, so the value taken is the mean over the first stretch, from 0.6, 1, 1.4 or 2 ps to twice that, in which the integral rises by under 15%. Half that stretch's change is added to its error in quadrature. Failing such a stretch the last is used, and gives only a lower limit if the rise is larger than the error. At 1140 K it is over 4.00 ± 0.91 mPa s, from 2 to 4 ps. At 1310 K it is 2.73 ± 0.44 mPa s, from 1.4 to 2.8 ps. At 1470 K it is 2.96 ± 0.51 mPa s, from 2 to 4 ps.
